# The electronic properties of each polymorph of Ga3CoCl6

The nominal charges in Ga3CoCl6 are Ga +1, Co +3 and Cl -1. A search with a learned interatomic potential found its low states, of which a few were chosen to stand for the rest. The states were relaxed in DFT (VASP 6.6.1, r²SCAN+rVV10, PAW, a cutoff of 600 eV, no spin-orbit coupling and no U), keeping their symmetry. They were picked by the potential's energies, as the lowest states of the close polymorphs and of some unlike ones, with samples of the orderings, so some low states are left out. The relaxations used a coarser k-mesh than the final energies and bands. Spins started parallel, so other magnetic orders weren't tried here. A structure is given by its space group, its conventional cell in Å and degrees, and one atom of each site, with its Wyckoff position and fractional coordinates. Wave vectors and meshes refer to the primitive cell that was calculated, which isn't always the one printed. An atom's neighbours are those within 1.2 times the distance of its nearest, with each distance scaled by the two atoms' covalent radii, and any within the sum of those radii.

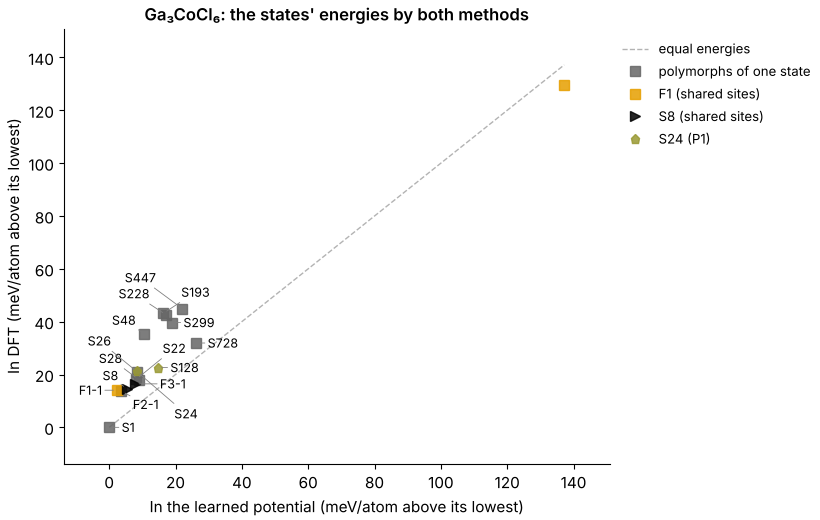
The static energies of the 17 states calculated in r²SCAN+rVV10 against the learned potential's, by polymorph. Both put S1 lowest. After a common shift the two differ by 9.0 meV/atom, as a root mean square.

## Each polymorph's properties

The polymorphs' properties are for static structures, with no thermal expansion and no shift of the gap by vibrations.

Polymorph F2, from its one ordering with a weight in DFT, F2-1:
volume: 24.15 Å³/atom
r²SCAN+rVV10 gap: 1.388 eV
r²SCAN+rVV10 direct gap: 1.393 eV
net moment: 0.150 μB/atom
mean inverse hole mass: 0.04 per electron mass
mean inverse electron mass: 0.04 per electron mass

Polymorph F1, from its one ordering with a weight in DFT, F1-1:
volume: 24.96 Å³/atom
r²SCAN+rVV10 gap: 1.459 eV
r²SCAN+rVV10 direct gap: 1.459 eV
net moment: 0.150 μB/atom
mean inverse hole mass: 0.26 per electron mass
mean inverse electron mass: 0.06 per electron mass

Polymorph S8 at 100 K, from its state S8 alone, its lowest in free energy:
volume: 24.07 Å³/atom
r²SCAN+rVV10 gap: 1.445 eV
r²SCAN+rVV10 direct gap: 1.454 eV
net moment: 0.150 μB/atom
mean inverse hole mass: 0.17 per electron mass
mean inverse electron mass: 0.07 per electron mass

Polymorph S8 at 200 K, from its state S8 alone, its lowest in free energy:
volume: 24.07 Å³/atom
r²SCAN+rVV10 gap: 1.445 eV
r²SCAN+rVV10 direct gap: 1.454 eV
net moment: 0.150 μB/atom
mean inverse hole mass: 0.17 per electron mass
mean inverse electron mass: 0.07 per electron mass

Polymorph S8 at 300 K, from its state S8 alone, its lowest in free energy:
volume: 24.07 Å³/atom
r²SCAN+rVV10 gap: 1.445 eV
r²SCAN+rVV10 direct gap: 1.454 eV
net moment: 0.150 μB/atom
mean inverse hole mass: 0.17 per electron mass
mean inverse electron mass: 0.07 per electron mass

Polymorph S8 at 450 K, from its state S8 alone, its lowest in free energy:
volume: 24.07 Å³/atom
r²SCAN+rVV10 gap: 1.445 eV
r²SCAN+rVV10 direct gap: 1.454 eV
net moment: 0.150 μB/atom
mean inverse hole mass: 0.17 per electron mass
mean inverse electron mass: 0.07 per electron mass

Polymorph S8 at 600 K, from its state F3-1 alone, its lowest in free energy:
volume: 25.43 Å³/atom
r²SCAN+rVV10 gap: 1.459 eV
r²SCAN+rVV10 direct gap: 1.499 eV
net moment: 0.150 μB/atom
mean inverse hole mass: 0.08 per electron mass
mean inverse electron mass: 0.04 per electron mass

Polymorph S8 at 750 K, from its state F3-1 alone, its lowest in free energy:
volume: 25.43 Å³/atom
r²SCAN+rVV10 gap: 1.459 eV
r²SCAN+rVV10 direct gap: 1.499 eV
net moment: 0.150 μB/atom
mean inverse hole mass: 0.08 per electron mass
mean inverse electron mass: 0.04 per electron mass

Polymorph S8 at 900 K, from its state F3-1 alone, its lowest in free energy:
volume: 25.43 Å³/atom
r²SCAN+rVV10 gap: 1.459 eV
r²SCAN+rVV10 direct gap: 1.499 eV
net moment: 0.150 μB/atom
mean inverse hole mass: 0.08 per electron mass
mean inverse electron mass: 0.04 per electron mass

Polymorph S8 at 1050 K, from its state F3-1 alone, its lowest in free energy:
volume: 25.43 Å³/atom
r²SCAN+rVV10 gap: 1.459 eV
r²SCAN+rVV10 direct gap: 1.499 eV
net moment: 0.150 μB/atom
mean inverse hole mass: 0.08 per electron mass
mean inverse electron mass: 0.04 per electron mass

Polymorph S8 at 1200 K, from its state F3-1 alone, its lowest in free energy:
volume: 25.43 Å³/atom
r²SCAN+rVV10 gap: 1.459 eV
r²SCAN+rVV10 direct gap: 1.499 eV
net moment: 0.150 μB/atom
mean inverse hole mass: 0.08 per electron mass
mean inverse electron mass: 0.04 per electron mass

Polymorph S8 at 1500 K, from its state F3-1 alone, its lowest in free energy:
volume: 25.43 Å³/atom
r²SCAN+rVV10 gap: 1.459 eV
r²SCAN+rVV10 direct gap: 1.499 eV
net moment: 0.150 μB/atom
mean inverse hole mass: 0.08 per electron mass
mean inverse electron mass: 0.04 per electron mass

Polymorph S8 at 1800 K, from its state F3-1 alone, its lowest in free energy:
volume: 25.43 Å³/atom
r²SCAN+rVV10 gap: 1.459 eV
r²SCAN+rVV10 direct gap: 1.499 eV
net moment: 0.150 μB/atom
mean inverse hole mass: 0.08 per electron mass
mean inverse electron mass: 0.04 per electron mass

Polymorph S28, which is taken as one ordered structure:
volume: 23.99 Å³/atom
r²SCAN+rVV10 gap: 1.345 eV
r²SCAN+rVV10 direct gap: 1.346 eV
net moment: 0.150 μB/atom
mean inverse hole mass: 0.06 per electron mass
mean inverse electron mass: 0.02 per electron mass

Polymorph S22, which is taken as one ordered structure:
volume: 25.06 Å³/atom
r²SCAN+rVV10 gap: 1.413 eV
r²SCAN+rVV10 direct gap: 1.417 eV
net moment: 0.150 μB/atom
mean inverse hole mass: 0.22 per electron mass
mean inverse electron mass: 0.01 per electron mass

Polymorph S26, which is taken as one ordered structure:
volume: 23.39 Å³/atom
r²SCAN+rVV10 gap: 1.411 eV
r²SCAN+rVV10 direct gap: 1.411 eV
net moment: 0.150 μB/atom
mean inverse hole mass: 0.07 per electron mass
mean inverse electron mass: 0.05 per electron mass

Polymorph S24, which is taken as one ordered structure, from its state S128:
volume: 23.38 Å³/atom
r²SCAN+rVV10 gap: 1.685 eV
r²SCAN+rVV10 direct gap: 1.688 eV
net moment: 0.150 μB/atom
mean inverse hole mass: 0.23 per electron mass
mean inverse electron mass: 0.15 per electron mass

Polymorph S728, which is taken as one ordered structure:
volume: 23.39 Å³/atom
r²SCAN+rVV10 gap: 1.732 eV
r²SCAN+rVV10 direct gap: 1.762 eV
gap in the hybrid: 3.643 eV
mean inverse hole mass: 0.08 per electron mass
mean inverse electron mass: 1.52 per electron mass

Polymorph S48, which is taken as one ordered structure:
volume: 24.11 Å³/atom
r²SCAN+rVV10 gap: 1.503 eV
r²SCAN+rVV10 direct gap: 1.503 eV
net moment: 0.200 μB/atom
mean inverse hole mass: 0.12 per electron mass
mean inverse electron mass: 0.05 per electron mass

Polymorph S299, which is taken as one ordered structure:
volume: 25.02 Å³/atom
r²SCAN+rVV10 gap: 1.783 eV
r²SCAN+rVV10 direct gap: 1.806 eV
net moment: 0.200 μB/atom
mean inverse hole mass: 0.08 per electron mass
mean inverse electron mass: 0.21 per electron mass

Polymorph S228, which is taken as one ordered structure:
volume: 25.55 Å³/atom
r²SCAN+rVV10 gap: 1.741 eV
r²SCAN+rVV10 direct gap: 1.753 eV
net moment: 0.200 μB/atom
mean inverse hole mass: 0.19 per electron mass
mean inverse electron mass: 0.03 per electron mass

Polymorph S193, which is taken as one ordered structure:
volume: 27.01 Å³/atom
r²SCAN+rVV10 gap: 1.586 eV
r²SCAN+rVV10 direct gap: 1.620 eV
net moment: 0.200 μB/atom
mean inverse hole mass: 0.23 per electron mass
mean inverse electron mass: 0.09 per electron mass

Polymorph S447, which is taken as one ordered structure:
volume: 26.26 Å³/atom
r²SCAN+rVV10 gap: 1.754 eV
r²SCAN+rVV10 direct gap: 1.754 eV
net moment: 0.200 μB/atom
mean inverse hole mass: 0.11 per electron mass
mean inverse electron mass: 0.11 per electron mass

The mean density of states of polymorph F2 at 300 K, per eV and atom, every 0.2 eV from -8 eV, with each ordering's valence top or Fermi level at 0:
0.00 0.06 0.15 0.16 0.19 0.17 0.02 0.19 0.35 0.47 0.50 0.40 0.26 0.08 0.14 0.34 0.53 0.77 0.74 0.84 0.81 0.75 0.77 0.89 1.06 1.14 1.19 1.23 1.24 1.16 0.94 0.95 0.95 0.64 0.44 0.63 0.63 0.89 0.68 0.31 0.28 0.02 0.00 0.00 0.00 0.00 0.01 0.13 0.11 0.10 0.02 0.07 0.34 0.43 0.29 0.21 0.04 0.21 0.27 0.23 0.24 0.34 0.33 0.46 0.45 0.44 0.38 0.21 0.25 0.46 0.41 0.39 0.40 0.49 0.47 0.42 0.50 0.50 0.57

The mean density of states of polymorph F2 at 900 K, per eV and atom, every 0.2 eV from -8 eV, with each ordering's valence top or Fermi level at 0:
0.00 0.06 0.15 0.16 0.19 0.17 0.02 0.19 0.35 0.47 0.50 0.40 0.26 0.08 0.14 0.34 0.53 0.77 0.74 0.84 0.81 0.75 0.77 0.89 1.06 1.14 1.19 1.23 1.24 1.16 0.94 0.95 0.95 0.64 0.44 0.63 0.63 0.89 0.68 0.31 0.28 0.02 0.00 0.00 0.00 0.00 0.01 0.13 0.11 0.10 0.02 0.07 0.34 0.43 0.29 0.21 0.04 0.21 0.27 0.23 0.24 0.34 0.33 0.46 0.45 0.44 0.38 0.21 0.25 0.46 0.41 0.39 0.40 0.49 0.47 0.42 0.50 0.50 0.57

The mean density of states of polymorph F1 at 300 K, per eV and atom, every 0.2 eV from -8 eV, with each ordering's valence top or Fermi level at 0:
0.00 0.05 0.11 0.18 0.15 0.20 0.07 0.26 0.23 0.24 0.57 0.58 0.31 0.07 0.20 0.31 0.44 0.65 0.70 0.83 0.81 0.88 0.93 0.88 0.83 1.01 1.05 1.13 1.20 1.21 1.21 0.96 0.80 0.82 0.68 0.54 0.52 0.76 0.76 0.51 0.33 0.03 0.00 0.00 0.00 0.00 0.00 0.12 0.17 0.08 0.03 0.10 0.14 0.40 0.34 0.19 0.17 0.12 0.23 0.33 0.18 0.18 0.32 0.46 0.56 0.46 0.42 0.30 0.29 0.33 0.34 0.41 0.38 0.35 0.54 0.50 0.58 0.52 0.60 0.66 0.63 0.62 0.61 0.72

The mean density of states of polymorph F1 at 900 K, per eV and atom, every 0.2 eV from -8 eV, with each ordering's valence top or Fermi level at 0:
0.00 0.05 0.11 0.18 0.15 0.20 0.07 0.26 0.23 0.24 0.57 0.58 0.31 0.07 0.20 0.31 0.44 0.65 0.70 0.83 0.81 0.88 0.93 0.88 0.83 1.01 1.05 1.13 1.20 1.21 1.21 0.96 0.80 0.82 0.68 0.54 0.52 0.76 0.76 0.51 0.33 0.03 0.00 0.00 0.00 0.00 0.00 0.12 0.17 0.08 0.03 0.10 0.14 0.40 0.34 0.19 0.17 0.12 0.23 0.33 0.18 0.18 0.32 0.46 0.56 0.46 0.42 0.30 0.29 0.33 0.34 0.41 0.38 0.35 0.54 0.50 0.58 0.52 0.60 0.66 0.63 0.62 0.61 0.72

The mean density of states of polymorph S8 at 300 K, per eV and atom, every 0.2 eV from -8 eV, with each ordering's valence top or Fermi level at 0:
0.04 0.16 0.08 0.15 0.08 0.08 0.33 0.30 0.28 0.44 0.46 0.39 0.30 0.07 0.27 0.33 0.52 0.68 0.75 0.74 0.78 0.86 0.94 0.94 0.95 0.96 0.94 1.08 1.15 1.06 0.97 1.06 1.16 1.01 0.69 0.62 0.55 0.86 0.51 0.26 0.20 0.01 0.00 0.00 0.00 0.00 0.00 0.11 0.21 0.10 0.23 0.10 0.19 0.48 0.28 0.05 0.00 0.03 0.22 0.28 0.33 0.47 0.41 0.38 0.41 0.41 0.40 0.35 0.38 0.35 0.26 0.31 0.36 0.45 0.52 0.53 0.55 0.62 0.56

The mean density of states of polymorph S8 at 900 K, per eV and atom, every 0.2 eV from -8 eV, with each ordering's valence top or Fermi level at 0:
0.00 0.09 0.15 0.09 0.17 0.21 0.07 0.27 0.38 0.51 0.40 0.45 0.21 0.06 0.14 0.38 0.54 0.78 0.86 0.76 0.79 0.80 0.89 0.99 0.95 1.00 1.06 1.18 1.15 1.07 1.05 1.06 0.92 0.77 0.65 0.46 0.54 0.83 0.72 0.33 0.26 0.02 0.00 0.00 0.00 0.00 0.00 0.08 0.07 0.17 0.15 0.16 0.30 0.33 0.27 0.19 0.03 0.08 0.19 0.31 0.37 0.35 0.42 0.39 0.47 0.41 0.41 0.31 0.26 0.32 0.35 0.46 0.45 0.42 0.46 0.53 0.58 0.58

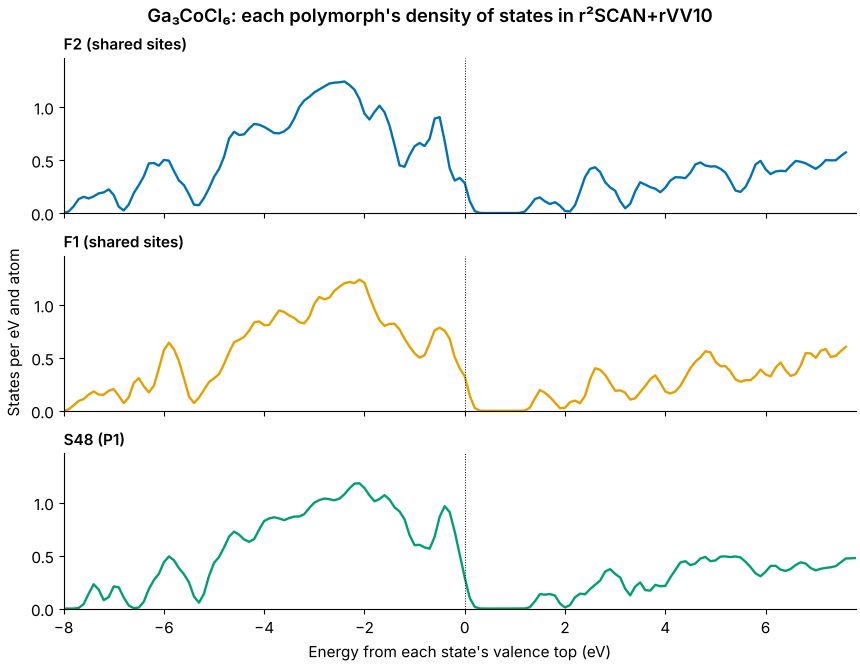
The density of states of F2, F1 and S48, the lowest 3 polymorphs in the potential at 300 K that have DFT. Each state's valence top is put at 0, and each is smeared by 0.1 eV.
